# Bound pairs of defects: K2Rb2AgHgAs6S18, polymorph F1

The nominal charges in K2Rb2AgHgAs6S18 are K +1, Rb +1, Ag +1, Hg +1, As +5 and S -2.

Defects of opposite charge attract, and two antisites that undo each other can sit side by side. So the cheapest neutral exchanges or pairs of vacancies were put in one cell and relaxed, the first on its chosen site and the second on the nearest site of its kind. A vacancy near its own interstitial wasn't tried. Such a pair may heal, but where it doesn't it can be much cheaper than the two apart. Such a cell is neutral, but its dipole still meets its images. That is taken away as for two point charges, of the size that the two have when apart, in the static permittivity, and half of it joins the error bar, taken at their nominal charges if those are larger.

The supercell of 120 atoms, the settings of VASP's r²SCAN+rVV10, the formation energy and the crystal's chemical potentials are those of the native point defects. There the perfect cell's energy was −1404.0127 eV, and HSE06's band edges gave E_v = 1.100 eV and a gap of 2.36 eV.

## The K-on-Rb antisite with the Rb-on-K antisite

The two sites are 4.38 Å apart in the perfect crystal. VASP printed this energy after each step of the relaxation, in eV, and then these last iterations.

```
   1 F= -.14037544E+04 E0= -.14037544E+04  d E =-.552496E-25
   1 F= -.14037484E+04 E0= -.14037484E+04  d E =-.140375E+04
   2 F= -.14038171E+04 E0= -.14038171E+04  d E =-.140382E+04
   3 F= -.14038218E+04 E0= -.14038218E+04  d E =-.140382E+04
   4 F= -.14038450E+04 E0= -.14038450E+04  d E =-.140385E+04
   5 F= -.14038381E+04 E0= -.14038381E+04  d E =-.140384E+04
   6 F= -.14038535E+04 E0= -.14038535E+04  d E =-.140385E+04
   7 F= -.14038525E+04 E0= -.14038525E+04  d E =-.140385E+04
   8 F= -.14038562E+04 E0= -.14038562E+04  d E =-.140386E+04
   9 F= -.14038558E+04 E0= -.14038558E+04  d E =-.140386E+04
  10 F= -.14038578E+04 E0= -.14038578E+04  d E =-.140386E+04
   1 F= -.14038583E+04 E0= -.14038583E+04  d E =-.109425E-16
   1 F= -.14038354E+04 E0= -.14038354E+04  d E =-.559819E-20
   1 F= -.14038584E+04 E0= -.14038584E+04  d E =-.133713E-18

       N       E                     dE             d eps       ncg     rms          rms(c)
DAV:   1    -0.140385837707E+04   -0.14039E+04   -0.28643E-04   440   0.258E-02    0.198E-02
DAV:   2    -0.140385838448E+04   -0.74118E-05   -0.77554E-05   432   0.127E-02    0.214E-02
DAV:   3    -0.140385838765E+04   -0.31720E-05   -0.31902E-05   440   0.672E-03
   1 F= -.14038584E+04 E0= -.14038584E+04  d E =-.133713E-18

  free  energy   TOTEN  =     -1403.85838765 eV
  energy  without entropy=    -1403.85838765  energy(sigma->0) =    -1403.85838765
```

With the other k-point the same atoms gave this.

```
   1 F= -.14038340E+04 E0= -.14038340E+04  d E =-.153732E-23
```

Among the native defects, the two relaxed states gave these values.

| State | E_defect − E_perfect (eV) | Far atoms' constant (V) | E_corr (eV) | E_f against the pure elements, at E_F = 0 (eV) |
|---|---|---|---|---|
| K-on-Rb antisite at 0 | 7.980 | 0.000 | 0.000 | 0.05 |
| Rb-on-K antisite at 0 | −8.007 | 0.000 | 0.000 | −0.08 |

The pair's cell lies −1403.8584 − (−1404.0127) = 0.154 eV from the perfect one, and its largest force ended at 0.045 eV/Å. The relaxation and the second sampling of k took 37 min of wall time on 16 CPU cores. Far apart the two are cheapest at charges 0 and 0, where they cost (7.980) + (0.000) + (−8.007) + (0.000) = −0.026 eV, counting each one's difference and its correction. Their binding energy is −0.026 − (0.154) = −0.18 ± 0.01 eV, where a positive value means that they attract. The error bar covers the k-points, the corrections and the three relaxations, and leaves out strain between images and the functional. An exchange adds and removes nothing, so the pair costs 0.15 eV under any conditions.

## The Ag-on-K antisite with the K-on-Ag antisite

The two sites are 3.48 Å apart in the perfect crystal. VASP printed this energy after each step of the relaxation, in eV, and then these last iterations.

```
   1 F= -.13998368E+04 E0= -.13998368E+04  d E =-.130575E-17
   1 F= -.14015186E+04 E0= -.14015186E+04  d E =-.140152E+04
   2 F= -.14021568E+04 E0= -.14021568E+04  d E =-.140216E+04
   3 F= -.14023212E+04 E0= -.14023212E+04  d E =-.140232E+04
   4 F= -.14024159E+04 E0= -.14024159E+04  d E =-.140242E+04
   5 F= -.14025042E+04 E0= -.14025042E+04  d E =-.140250E+04
   6 F= -.14025549E+04 E0= -.14025549E+04  d E =-.140255E+04
   7 F= -.14025975E+04 E0= -.14025975E+04  d E =-.140260E+04
   8 F= -.14026432E+04 E0= -.14026432E+04  d E =-.140264E+04
   9 F= -.14026637E+04 E0= -.14026637E+04  d E =-.140266E+04
  10 F= -.14026824E+04 E0= -.14026824E+04  d E =-.140268E+04
  11 F= -.14026905E+04 E0= -.14026905E+04  d E =-.140269E+04
  12 F= -.14026990E+04 E0= -.14026990E+04  d E =-.140270E+04
  13 F= -.14027058E+04 E0= -.14027058E+04  d E =-.140271E+04
  14 F= -.14027105E+04 E0= -.14027105E+04  d E =-.140271E+04
  15 F= -.14027149E+04 E0= -.14027149E+04  d E =-.140271E+04
  16 F= -.14027208E+04 E0= -.14027208E+04  d E =-.140272E+04
  17 F= -.14027250E+04 E0= -.14027250E+04  d E =-.140272E+04
  18 F= -.14027302E+04 E0= -.14027302E+04  d E =-.140273E+04
  19 F= -.14027365E+04 E0= -.14027365E+04  d E =-.140274E+04
  20 F= -.14027443E+04 E0= -.14027443E+04  d E =-.140274E+04
  21 F= -.14027542E+04 E0= -.14027542E+04  d E =-.140275E+04
  22 F= -.14027710E+04 E0= -.14027710E+04  d E =-.140277E+04
  23 F= -.14027952E+04 E0= -.14027952E+04  d E =-.140280E+04
  24 F= -.14028194E+04 E0= -.14028194E+04  d E =-.140282E+04
  25 F= -.14028106E+04 E0= -.14028106E+04  d E =-.140281E+04
  26 F= -.14028275E+04 E0= -.14028275E+04  d E =-.140283E+04
  27 F= -.14028214E+04 E0= -.14028214E+04  d E =-.140282E+04
  28 F= -.14028773E+04 E0= -.14028773E+04  d E =-.140288E+04
  29 F= -.14028971E+04 E0= -.14028971E+04  d E =-.140290E+04
  30 F= -.14029135E+04 E0= -.14029135E+04  d E =-.140291E+04
  31 F= -.14029189E+04 E0= -.14029189E+04  d E =-.140292E+04
  32 F= -.14029311E+04 E0= -.14029311E+04  d E =-.140293E+04
  33 F= -.14029346E+04 E0= -.14029346E+04  d E =-.140293E+04
  34 F= -.14029439E+04 E0= -.14029439E+04  d E =-.140294E+04
  35 F= -.14029398E+04 E0= -.14029398E+04  d E =-.140294E+04
  36 F= -.14029616E+04 E0= -.14029616E+04  d E =-.140296E+04
  37 F= -.14029706E+04 E0= -.14029706E+04  d E =-.140297E+04
  38 F= -.14029831E+04 E0= -.14029831E+04  d E =-.140298E+04
  39 F= -.14029882E+04 E0= -.14029882E+04  d E =-.140299E+04
  40 F= -.14030020E+04 E0= -.14030020E+04  d E =-.140300E+04
  41 F= -.14030111E+04 E0= -.14030111E+04  d E =-.140301E+04
  42 F= -.14030198E+04 E0= -.14030198E+04  d E =-.140302E+04
  43 F= -.14030243E+04 E0= -.14030243E+04  d E =-.140302E+04
  44 F= -.14030320E+04 E0= -.14030320E+04  d E =-.140303E+04
  45 F= -.14030356E+04 E0= -.14030356E+04  d E =-.140304E+04
  46 F= -.14030434E+04 E0= -.14030434E+04  d E =-.140304E+04
  47 F= -.14030460E+04 E0= -.14030460E+04  d E =-.140305E+04
  48 F= -.14030497E+04 E0= -.14030497E+04  d E =-.140305E+04
  49 F= -.14030523E+04 E0= -.14030523E+04  d E =-.140305E+04
  50 F= -.14030521E+04 E0= -.14030521E+04  d E =-.140305E+04
  51 F= -.14030552E+04 E0= -.14030552E+04  d E =-.140306E+04
  52 F= -.14030528E+04 E0= -.14030528E+04  d E =-.140305E+04
   1 F= -.14030545E+04 E0= -.14030545E+04  d E =-.678512E-19
   1 F= -.14030006E+04 E0= -.14030006E+04  d E =-.310126E-19
   1 F= -.14030557E+04 E0= -.14030557E+04  d E =-.108908E-19

       N       E                     dE             d eps       ncg     rms          rms(c)
...
DAV:   7    -0.140305926004E+04    0.75260E-01   -0.30945E-01   920   0.980E-01    0.183E+00
DAV:   8    -0.140305666221E+04    0.25978E-02   -0.90056E-02   840   0.541E-01    0.113E+00
DAV:   9    -0.140305652186E+04    0.14034E-03   -0.12884E-02   904   0.194E-01    0.104E+00
DAV:  10    -0.140305586158E+04    0.66028E-03   -0.15806E-03   752   0.980E-02    0.664E-01
DAV:  11    -0.140305555539E+04    0.30619E-03   -0.69841E-03   992   0.164E-01    0.206E-01
DAV:  12    -0.140305569485E+04   -0.13946E-03   -0.23473E-03   800   0.727E-02
   1 F= -.14030557E+04 E0= -.14030557E+04  d E =-.108908E-19

  free  energy   TOTEN  =     -1403.05569485 eV
  energy  without entropy=    -1403.05569485  energy(sigma->0) =    -1403.05569485
```

With the other k-point the same atoms gave this.

```
   1 F= -.14030272E+04 E0= -.14030272E+04  d E =-.953690E-23
```

Among the native defects, the two relaxed states gave these values.

| State | E_defect − E_perfect (eV) | Far atoms' constant (V) | E_corr (eV) | E_f against the pure elements, at E_F = 0 (eV) |
|---|---|---|---|---|
| Ag-on-K antisite at 0 | −12.580 | 0.000 | 0.000 | 2.76 |
| K-on-Ag antisite at 0 | 13.088 | 0.000 | 0.000 | −2.25 |

The pair's cell lies −1403.0557 − (−1404.0127) = 0.957 eV from the perfect one, and its largest force ended at 0.027 eV/Å. The relaxation and the second sampling of k took 133 min of wall time on 16 CPU cores. Far apart the two are cheapest at charges 0 and 0, where they cost (−12.580) + (0.000) + (13.088) + (0.000) = 0.508 eV, counting each one's difference and its correction. Their binding energy is 0.508 − (0.957) = −0.45 ± 0.01 eV, where a positive value means that they attract. The error bar covers the k-points, the corrections and the three relaxations, and leaves out strain between images and the functional. An exchange adds and removes nothing, so the pair costs 0.96 eV under any conditions.

## The Ag-on-Rb antisite with the Rb-on-Ag antisite

The two sites are 7.87 Å apart in the perfect crystal. VASP printed this energy after each step of the relaxation, in eV, and then these last iterations.

```
   1 F= -.13982125E+04 E0= -.13982125E+04  d E =-.234516E-21
   1 F= -.14004925E+04 E0= -.14004925E+04  d E =-.140049E+04
   2 F= -.14014219E+04 E0= -.14014219E+04  d E =-.140142E+04
   3 F= -.14020272E+04 E0= -.14020272E+04  d E =-.140203E+04
   4 F= -.14021044E+04 E0= -.14021044E+04  d E =-.140210E+04
   5 F= -.14023509E+04 E0= -.14023509E+04  d E =-.140235E+04
   6 F= -.14024084E+04 E0= -.14024084E+04  d E =-.140241E+04
   7 F= -.14026104E+04 E0= -.14026104E+04  d E =-.140261E+04
   8 F= -.14025660E+04 E0= -.14025660E+04  d E =-.140257E+04
   9 F= -.14027546E+04 E0= -.14027546E+04  d E =-.140275E+04
  10 F= -.14028198E+04 E0= -.14028198E+04  d E =-.140282E+04
  11 F= -.14028683E+04 E0= -.14028683E+04  d E =-.140287E+04
  12 F= -.14029032E+04 E0= -.14029032E+04  d E =-.140290E+04
  13 F= -.14029216E+04 E0= -.14029216E+04  d E =-.140292E+04
  14 F= -.14029379E+04 E0= -.14029379E+04  d E =-.140294E+04
  15 F= -.14029452E+04 E0= -.14029452E+04  d E =-.140295E+04
  16 F= -.14029520E+04 E0= -.14029520E+04  d E =-.140295E+04
  17 F= -.14029578E+04 E0= -.14029578E+04  d E =-.140296E+04
  18 F= -.14029623E+04 E0= -.14029623E+04  d E =-.140296E+04
  19 F= -.14029658E+04 E0= -.14029658E+04  d E =-.140297E+04
  20 F= -.14029687E+04 E0= -.14029687E+04  d E =-.140297E+04
  21 F= -.14029701E+04 E0= -.14029701E+04  d E =-.140297E+04
  22 F= -.14029717E+04 E0= -.14029717E+04  d E =-.140297E+04
   1 F= -.14029723E+04 E0= -.14029723E+04  d E =-.486202E-26
   1 F= -.14027902E+04 E0= -.14027902E+04  d E =-.672790E-12
   1 F= -.14029709E+04 E0= -.14029709E+04  d E =-.783216E-11

       N       E                     dE             d eps       ncg     rms          rms(c)
DAV:   1    -0.140297091356E+04   -0.14030E+04   -0.27574E-04   440   0.253E-02    0.181E-02
DAV:   2    -0.140297092066E+04   -0.71034E-05   -0.73802E-05   432   0.124E-02    0.212E-02
DAV:   3    -0.140297092379E+04   -0.31206E-05   -0.31506E-05   440   0.666E-03
   1 F= -.14029709E+04 E0= -.14029709E+04  d E =-.783216E-11

  free  energy   TOTEN  =     -1402.97092379 eV
  energy  without entropy=    -1402.97092379  energy(sigma->0) =    -1402.97092379
```

With the other k-point the same atoms gave this.

```
   1 F= -.14029517E+04 E0= -.14029517E+04  d E =-.744175E-24
```

Among the native defects, the two relaxed states gave these values.

| State | E_defect − E_perfect (eV) | Far atoms' constant (V) | E_corr (eV) | E_f against the pure elements, at E_F = 0 (eV) |
|---|---|---|---|---|
| Ag-on-Rb antisite at 0 | −4.392 | 0.000 | 0.000 | 3.02 |
| Rb-on-Ag antisite at 0 | 5.201 | 0.000 | 0.000 | −2.21 |

The pair's cell lies −1402.9709 − (−1404.0127) = 1.042 eV from the perfect one, and its largest force ended at 0.055 eV/Å. The relaxation and the second sampling of k took 78 min of wall time on 16 CPU cores. Far apart the two are cheapest at charges 0 and 0, where they cost (−4.392) + (0.000) + (5.201) + (0.000) = 0.808 eV, counting each one's difference and its correction. Their binding energy is 0.808 − (1.042) = −0.23 ± 0.01 eV, where a positive value means that they attract. The error bar covers the k-points, the corrections and the three relaxations, and leaves out strain between images and the functional. An exchange adds and removes nothing, so the pair costs 1.04 eV under any conditions.

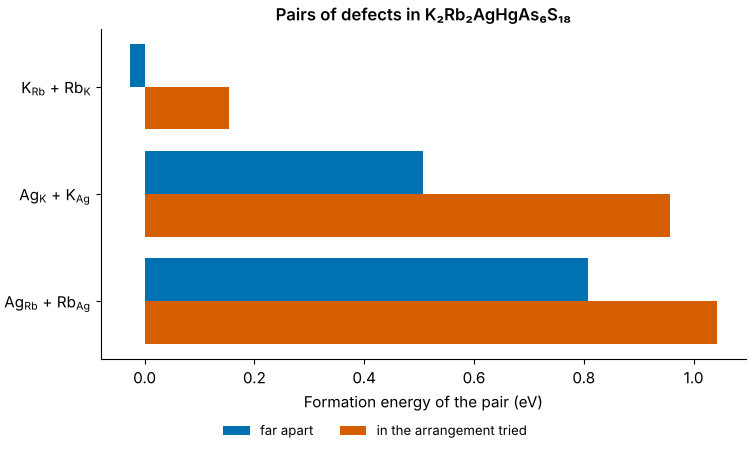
Each neutral pair's formation energy with its two defects far apart, and with the second on the nearest site of its kind to the first one's chosen site, which needn't be the closest pair in the crystal. The difference is their binding energy. A subscript is the site.

One arrangement of each pair was tried: the first defect on its chosen site, and the second on the nearest to that, which needn't be its own best. Another may bind more strongly.
